# Bound pairs of defects: YScAl16Hg2O28, polymorph F2

The nominal charges in YScAl16Hg2O28 are Y +3, Sc +3, Al +3, Hg +1 and O -2.

Defects of opposite charge attract, and two antisites that undo each other can sit side by side. So the cheapest neutral exchanges or pairs of vacancies were put in one cell and relaxed, the first on its chosen site and the second on the nearest site of its kind. A vacancy near its own interstitial wasn't tried. Such a pair may heal, but where it doesn't it can be much cheaper than the two apart. Such a cell is neutral, but its dipole still meets its images. That is taken away as for two point charges, of the size that the two have when apart, in the static permittivity, and half of it joins the error bar, taken at their nominal charges if those are larger.

The supercell of 96 atoms, the settings of VASP's r²SCAN+rVV10, the formation energy and the crystal's chemical potentials are those of the native point defects. There the perfect cell's energy was −1097.9570 eV, and HSE06's band edges gave E_v = 3.945 eV and a gap of 3.76 eV.

## The Al-on-Sc antisite with the Sc-on-Al antisite

The two sites are 2.76 Å apart in the perfect crystal. VASP printed this energy after each step of the relaxation, in eV, and then these last iterations.

```
   1 F= -.10932578E+04 E0= -.10932578E+04  d E =-.260072E-18
   1 F= -.10955921E+04 E0= -.10955921E+04  d E =-.109559E+04
   2 F= -.10958265E+04 E0= -.10958265E+04  d E =-.109583E+04
   3 F= -.10956786E+04 E0= -.10956786E+04  d E =-.109568E+04
   4 F= -.10961292E+04 E0= -.10961292E+04  d E =-.109613E+04
   5 F= -.10958645E+04 E0= -.10958645E+04  d E =-.109586E+04
   6 F= -.10961177E+04 E0= -.10961177E+04  d E =-.109612E+04
   7 F= -.10962450E+04 E0= -.10962450E+04  d E =-.109624E+04
   8 F= -.10962437E+04 E0= -.10962437E+04  d E =-.109624E+04
   9 F= -.10962785E+04 E0= -.10962785E+04  d E =-.109628E+04
  10 F= -.10962782E+04 E0= -.10962782E+04  d E =-.109628E+04
  11 F= -.10962889E+04 E0= -.10962889E+04  d E =-.109629E+04
  12 F= -.10962889E+04 E0= -.10962889E+04  d E =-.109629E+04
  13 F= -.10962922E+04 E0= -.10962922E+04  d E =-.109629E+04
  14 F= -.10962925E+04 E0= -.10962925E+04  d E =-.109629E+04
  15 F= -.10962942E+04 E0= -.10962942E+04  d E =-.109629E+04
  16 F= -.10962939E+04 E0= -.10962939E+04  d E =-.109629E+04
  17 F= -.10962949E+04 E0= -.10962949E+04  d E =-.109629E+04
  18 F= -.10962961E+04 E0= -.10962961E+04  d E =-.109630E+04
   1 F= -.10962969E+04 E0= -.10962969E+04  d E =-.557921E-25

       N       E                     dE             d eps       ncg     rms          rms(c)
...
DAV:   2    -0.109633215779E+04    0.89298E-01   -0.37571E-01   728   0.180E+00    0.137E+00
DAV:   3    -0.109629426448E+04    0.37893E-01   -0.10853E-01   576   0.112E+00    0.504E-01
DAV:   4    -0.109629763315E+04   -0.33687E-02   -0.57125E-02   744   0.596E-01    0.337E-01
DAV:   5    -0.109629689970E+04    0.73345E-03   -0.58348E-03   720   0.245E-01    0.189E-01
DAV:   6    -0.109629694215E+04   -0.42449E-04   -0.37874E-03   624   0.148E-01    0.882E-02
DAV:   7    -0.109629686590E+04    0.76257E-04   -0.21119E-04   312   0.726E-02
   1 F= -.10962969E+04 E0= -.10962969E+04  d E =-.557921E-25

  free  energy   TOTEN  =     -1096.29686590 eV
  energy  without entropy=    -1096.29686590  energy(sigma->0) =    -1096.29686590
```

With the other k-point the same atoms gave this.

```
   1 F= -.10963802E+04 E0= -.10963802E+04  d E =-.312966E-17
```

Among the native defects, the two relaxed states gave these values.

| State | E_defect − E_perfect (eV) | Far atoms' constant (V) | E_corr (eV) | E_f against the pure elements, at E_F = 0 (eV) |
|---|---|---|---|---|
| Al-on-Sc antisite at 0 | 6.200 | 0.000 | 0.000 | 1.78 |
| Sc-on-Al antisite at 0 | −5.708 | 0.000 | 0.000 | −1.29 |

The pair's cell lies −1096.2969 − (−1097.9570) = 1.660 eV from the perfect one, and its largest force ended at 0.045 eV/Å. The relaxation and the second sampling of k took 23 min of wall time on 16 CPU cores. Far apart the two are cheapest at charges 0 and 0, where they cost (6.200) + (0.000) + (−5.708) + (0.000) = 0.492 eV, counting each one's difference and its correction. Their binding energy is 0.492 − (1.660) = −1.17 ± 0.01 eV, where a positive value means that they attract. The error bar covers the k-points, the corrections and the three relaxations, and leaves out strain between images and the functional. An exchange adds and removes nothing, so the pair costs 1.66 eV under any conditions.

## The Sc-on-Y antisite with the Y-on-Sc antisite

The two sites are 3.69 Å apart in the perfect crystal. VASP printed this energy after each step of the relaxation, in eV, and then these last iterations.

```
   1 F= -.10958242E+04 E0= -.10958242E+04  d E =-.227627E-17
   1 F= -.10967849E+04 E0= -.10967849E+04  d E =-.109678E+04
   2 F= -.10967919E+04 E0= -.10967919E+04  d E =-.109679E+04
   3 F= -.10968906E+04 E0= -.10968906E+04  d E =-.109689E+04
   4 F= -.10967710E+04 E0= -.10967710E+04  d E =-.109677E+04
   5 F= -.10969560E+04 E0= -.10969560E+04  d E =-.109696E+04
   6 F= -.10969506E+04 E0= -.10969506E+04  d E =-.109695E+04
   7 F= -.10969780E+04 E0= -.10969780E+04  d E =-.109698E+04
   8 F= -.10969697E+04 E0= -.10969697E+04  d E =-.109697E+04
   9 F= -.10969789E+04 E0= -.10969789E+04  d E =-.109698E+04
  10 F= -.10969699E+04 E0= -.10969699E+04  d E =-.109697E+04
  11 F= -.10969834E+04 E0= -.10969834E+04  d E =-.109698E+04
  12 F= -.10969821E+04 E0= -.10969821E+04  d E =-.109698E+04
  13 F= -.10969841E+04 E0= -.10969841E+04  d E =-.109698E+04
   1 F= -.10969835E+04 E0= -.10969835E+04  d E =-.533524E-12

       N       E                     dE             d eps       ncg     rms          rms(c)
...
DAV:   2    -0.109701221883E+04    0.56628E-01   -0.25810E-01   708   0.155E+00    0.975E-01
DAV:   3    -0.109698439183E+04    0.27827E-01   -0.60985E-02   592   0.841E-01    0.424E-01
DAV:   4    -0.109698378277E+04    0.60906E-03   -0.44939E-02   712   0.598E-01    0.240E-01
DAV:   5    -0.109698370309E+04    0.79675E-04   -0.56926E-03   616   0.222E-01    0.179E-01
DAV:   6    -0.109698353810E+04    0.16499E-03   -0.44264E-03   680   0.174E-01    0.863E-02
DAV:   7    -0.109698345324E+04    0.84862E-04   -0.41049E-04   312   0.763E-02
   1 F= -.10969835E+04 E0= -.10969835E+04  d E =-.533524E-12

  free  energy   TOTEN  =     -1096.98345324 eV
  energy  without entropy=    -1096.98345324  energy(sigma->0) =    -1096.98345324
```

With the other k-point the same atoms gave this.

```
   1 F= -.10970656E+04 E0= -.10970656E+04  d E =-.313262E-24
```

Among the native defects, the two relaxed states gave these values.

| State | E_defect − E_perfect (eV) | Far atoms' constant (V) | E_corr (eV) | E_f against the pure elements, at E_F = 0 (eV) |
|---|---|---|---|---|
| Sc-on-Y antisite at 0 | 10.061 | 0.000 | 0.000 | 1.10 |
| Y-on-Sc antisite at 0 | −8.992 | 0.000 | 0.000 | −0.03 |

The pair's cell lies −1096.9834 − (−1097.9570) = 0.974 eV from the perfect one, and its largest force ended at 0.046 eV/Å. The relaxation and the second sampling of k took 15 min of wall time on 16 CPU cores. Far apart the two are cheapest at charges 0 and 0, where they cost (10.061) + (0.000) + (−8.992) + (0.000) = 1.069 eV, counting each one's difference and its correction. Their binding energy is 1.069 − (0.974) = 0.10 ± 0.01 eV, where a positive value means that they attract. The error bar covers the k-points, the corrections and the three relaxations, and leaves out strain between images and the functional. An exchange adds and removes nothing, so the pair costs 0.97 eV under any conditions.

## The Al-on-Y antisite with the Y-on-Al antisite

The two sites are 3.25 Å apart in the perfect crystal. VASP printed this energy after each step of the relaxation, in eV, and then these last iterations.

```
   1 F= -.10829454E+04 E0= -.10829454E+04  d E =-.951589E-26
   1 F= -.10895515E+04 E0= -.10895515E+04  d E =-.108955E+04
   2 F= -.10915256E+04 E0= -.10915256E+04  d E =-.109153E+04
   3 F= -.10924803E+04 E0= -.10924803E+04  d E =-.109248E+04
   4 F= -.10926901E+04 E0= -.10926901E+04  d E =-.109269E+04
   5 F= -.10923289E+04 E0= -.10923289E+04  d E =-.109233E+04
   6 F= -.10930804E+04 E0= -.10930804E+04  d E =-.109308E+04
   7 F= -.10928741E+04 E0= -.10928741E+04  d E =-.109287E+04
   8 F= -.10932142E+04 E0= -.10932142E+04  d E =-.109321E+04
   9 F= -.10931788E+04 E0= -.10931788E+04  d E =-.109318E+04
  10 F= -.10932604E+04 E0= -.10932604E+04  d E =-.109326E+04
  11 F= -.10932997E+04 E0= -.10932997E+04  d E =-.109330E+04
  12 F= -.10933268E+04 E0= -.10933268E+04  d E =-.109333E+04
  13 F= -.10933755E+04 E0= -.10933755E+04  d E =-.109338E+04
  14 F= -.10934457E+04 E0= -.10934457E+04  d E =-.109345E+04
  15 F= -.10936723E+04 E0= -.10936723E+04  d E =-.109367E+04
  16 F= -.10937568E+04 E0= -.10937568E+04  d E =-.109376E+04
  17 F= -.10938429E+04 E0= -.10938429E+04  d E =-.109384E+04
  18 F= -.10938459E+04 E0= -.10938459E+04  d E =-.109385E+04
  19 F= -.10940625E+04 E0= -.10940625E+04  d E =-.109406E+04
  20 F= -.10940436E+04 E0= -.10940436E+04  d E =-.109404E+04
  21 F= -.10941218E+04 E0= -.10941218E+04  d E =-.109412E+04
  22 F= -.10940940E+04 E0= -.10940940E+04  d E =-.109409E+04
  23 F= -.10941515E+04 E0= -.10941515E+04  d E =-.109415E+04
  24 F= -.10941474E+04 E0= -.10941474E+04  d E =-.109415E+04
  25 F= -.10941616E+04 E0= -.10941616E+04  d E =-.109416E+04
  26 F= -.10941607E+04 E0= -.10941607E+04  d E =-.109416E+04
  27 F= -.10941687E+04 E0= -.10941687E+04  d E =-.109417E+04
  28 F= -.10941717E+04 E0= -.10941717E+04  d E =-.109417E+04
  29 F= -.10941819E+04 E0= -.10941819E+04  d E =-.109418E+04
  30 F= -.10942057E+04 E0= -.10942057E+04  d E =-.109421E+04
  31 F= -.10942026E+04 E0= -.10942026E+04  d E =-.109420E+04
  32 F= -.10942371E+04 E0= -.10942371E+04  d E =-.109424E+04
  33 F= -.10942395E+04 E0= -.10942395E+04  d E =-.109424E+04
  34 F= -.10942677E+04 E0= -.10942677E+04  d E =-.109427E+04
  35 F= -.10942726E+04 E0= -.10942726E+04  d E =-.109427E+04
  36 F= -.10942898E+04 E0= -.10942898E+04  d E =-.109429E+04
  37 F= -.10942978E+04 E0= -.10942978E+04  d E =-.109430E+04
  38 F= -.10943121E+04 E0= -.10943121E+04  d E =-.109431E+04
  39 F= -.10943230E+04 E0= -.10943230E+04  d E =-.109432E+04
  40 F= -.10943354E+04 E0= -.10943354E+04  d E =-.109434E+04
  41 F= -.10943408E+04 E0= -.10943408E+04  d E =-.109434E+04
  42 F= -.10943429E+04 E0= -.10943429E+04  d E =-.109434E+04
  43 F= -.10943530E+04 E0= -.10943530E+04  d E =-.109435E+04
  44 F= -.10943544E+04 E0= -.10943544E+04  d E =-.109435E+04
  45 F= -.10943573E+04 E0= -.10943573E+04  d E =-.109436E+04
  46 F= -.10943567E+04 E0= -.10943567E+04  d E =-.109436E+04
   1 F= -.10943584E+04 E0= -.10943584E+04  d E =-.132092E-28

       N       E                     dE             d eps       ncg     rms          rms(c)
...
DAV:   2    -0.109439573002E+04    0.93565E-01   -0.38835E-01   728   0.184E+00    0.125E+00
DAV:   3    -0.109435921431E+04    0.36516E-01   -0.87530E-02   600   0.103E+00    0.578E-01
DAV:   4    -0.109435907504E+04    0.13927E-03   -0.66865E-02   728   0.726E-01    0.310E-01
DAV:   5    -0.109435864378E+04    0.43126E-03   -0.86413E-03   672   0.278E-01    0.206E-01
DAV:   6    -0.109435853104E+04    0.11274E-03   -0.53815E-03   640   0.180E-01    0.998E-02
DAV:   7    -0.109435840374E+04    0.12730E-03   -0.39826E-04   328   0.871E-02
   1 F= -.10943584E+04 E0= -.10943584E+04  d E =-.132092E-28

  free  energy   TOTEN  =     -1094.35840374 eV
  energy  without entropy=    -1094.35840374  energy(sigma->0) =    -1094.35840374
```

With the other k-point the same atoms gave this.

```
   1 F= -.10944292E+04 E0= -.10944292E+04  d E =-.790097E-59
```

Among the native defects, the two relaxed states gave these values.

| State | E_defect − E_perfect (eV) | Far atoms' constant (V) | E_corr (eV) | E_f against the pure elements, at E_F = 0 (eV) |
|---|---|---|---|---|
| Al-on-Y antisite at 0 | 16.451 | 0.000 | 0.000 | 3.08 |
| Y-on-Al antisite at 0 | −14.396 | 0.000 | 0.000 | −1.02 |

The pair's cell lies −1094.3584 − (−1097.9570) = 3.599 eV from the perfect one, and its largest force ended at 0.038 eV/Å. The relaxation and the second sampling of k took 61 min of wall time on 16 CPU cores. Far apart the two are cheapest at charges 0 and 0, where they cost (16.451) + (0.000) + (−14.396) + (0.000) = 2.055 eV, counting each one's difference and its correction. Their binding energy is 2.055 − (3.599) = −1.54 ± 0.01 eV, where a positive value means that they attract. The error bar covers the k-points, the corrections and the three relaxations, and leaves out strain between images and the functional. An exchange adds and removes nothing, so the pair costs 3.60 eV under any conditions.

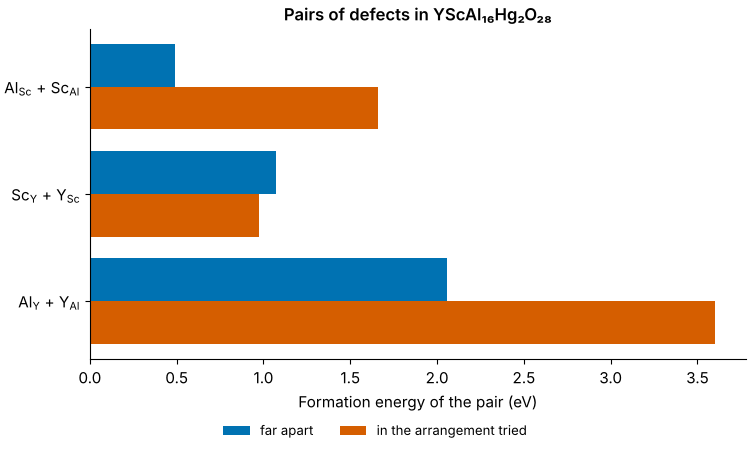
Each neutral pair's formation energy with its two defects far apart, and with the second on the nearest site of its kind to the first one's chosen site, which needn't be the closest pair in the crystal. The difference is their binding energy. A subscript is the site.

One arrangement of each pair was tried: the first defect on its chosen site, and the second on the nearest to that, which needn't be its own best. Another may bind more strongly.
